# The orderings of Mg5Zn4O2F14 on framework F1

The nominal charges in Mg5Zn4O2F14 are Mg +2, Zn +2, O -2 and F -1. This lists ways in which its elements can be arranged on one framework, each relaxed, atoms and cell together. These energies come from a learned interatomic potential, not from DFT, and are for static structures at zero pressure.

Framework F1 was taken from state S1. In its cell of 50 atoms, Mg and Zn share sites, which gives 43758 arrangements. With the shared sites taken as alike it has space group Cm, and 2 symmetry operations map the cell on itself. 1548 distinct ones were relaxed. A lattice cluster expansion proposed most of them, by importance sampling, but every energy is the potential's own.

The mean cell, in Å and degrees: a 5.624, b 5.624, c 19.405, α 92.5, β 92.6, γ 112.8
Its other atoms, in fractional coordinates:
O 0.402 0.342 0.488
O 0.424 0.864 0.577
O 0.902 0.842 0.488
O 0.925 0.364 0.577
F 0.367 0.846 0.429
F 0.416 0.402 0.634
F 0.210 0.161 0.745
F 0.276 0.213 0.978
F 0.497 0.038 0.069
F 0.331 0.277 0.216
F 0.702 0.153 0.710
F 0.945 0.983 0.860
F 0.505 0.543 0.096
F 0.119 0.057 0.352
F 0.554 0.098 0.305
F 0.439 0.975 0.832
F 0.768 0.206 0.951
F 0.326 0.767 0.186
F 0.868 0.347 0.429
F 0.915 0.901 0.634
F 0.712 0.662 0.745
F 0.776 0.713 0.978
F 0.997 0.537 0.069
F 0.831 0.777 0.216
F 0.202 0.654 0.710
F 0.447 0.485 0.861
F 0.005 0.044 0.096
F 0.619 0.557 0.352
F 0.055 0.598 0.305
F 0.940 0.477 0.831
F 0.270 0.707 0.951
F 0.826 0.267 0.186
The shared sites:
1 0.550 0.784 0.668
2 0.607 0.846 0.905
3 0.666 0.905 0.142
4 0.535 0.714 0.497
5 0.481 0.218 0.398
6 0.553 0.231 0.567
7 0.576 0.317 0.787
8 0.136 0.875 0.023
9 0.197 0.932 0.259
10 0.050 0.284 0.668
11 0.107 0.345 0.905
12 0.166 0.405 0.142
13 0.035 0.214 0.497
14 0.982 0.717 0.398
15 0.053 0.731 0.567
16 0.076 0.818 0.787
17 0.637 0.375 0.023
18 0.697 0.433 0.259

Each line gives the elements on the shared sites in that order, the space group before relaxing if it isn't P1, the number of arrangements that symmetry makes the same as this one, the relaxed volume in Å³/atom, and the energy in meV per atom above the lowest state of Mg5Zn4O2F14 that the search found. These are the 100 lowest of the 1548, in no order.

Mg Mg Mg Zn Zn Zn Mg Zn Mg Zn Mg Mg Zn Zn Zn Mg Mg Mg, ×2, 11.19, +4.1
Mg Mg Mg Zn Zn Zn Mg Mg Zn Zn Mg Mg Zn Mg Zn Mg Zn Mg, ×2, 11.20, +8.4
Mg Mg Mg Zn Mg Zn Zn Mg Mg Zn Zn Mg Zn Zn Zn Mg Mg Mg, ×2, 11.21, +8.5
Zn Mg Zn Zn Mg Zn Mg Mg Mg Mg Mg Mg Zn Zn Zn Zn Mg Mg, ×2, 11.21, +8.6
Mg Mg Mg Zn Zn Zn Mg Zn Mg Mg Mg Mg Zn Zn Zn Mg Zn Mg, Cm, ×1, 11.21, +8.6
Mg Mg Mg Zn Zn Zn Mg Mg Mg Zn Zn Mg Zn Zn Zn Mg Mg Mg, ×2, 11.20, +4.1
Mg Mg Mg Zn Zn Zn Mg Mg Zn Zn Mg Mg Zn Mg Zn Zn Mg Mg, ×2, 11.20, +8.1
Mg Mg Mg Zn Zn Zn Mg Mg Mg Mg Zn Mg Zn Zn Zn Zn Mg Mg, ×2, 11.21, +8.4
Zn Zn Mg Zn Zn Zn Zn Mg Mg Mg Mg Mg Zn Mg Zn Mg Mg Mg, ×2, 11.21, +8.5
Zn Mg Mg Zn Zn Zn Mg Mg Mg Mg Mg Mg Zn Mg Zn Zn Zn Mg, ×2, 11.21, +8.6
Zn Mg Zn Zn Mg Zn Mg Mg Mg Zn Mg Mg Zn Zn Zn Mg Mg Mg, ×2, 11.20, +4.7
Mg Mg Zn Zn Mg Zn Mg Mg Zn Zn Mg Mg Zn Zn Zn Mg Mg Mg, ×2, 11.20, +8.3
Mg Mg Mg Zn Zn Zn Mg Mg Zn Mg Mg Mg Zn Zn Zn Mg Zn Mg, ×2, 11.20, +8.0
Mg Mg Zn Zn Zn Zn Mg Mg Mg Zn Mg Mg Zn Mg Zn Mg Mg Zn, ×2, 11.20, +8.4
Zn Mg Mg Zn Zn Zn Mg Zn Zn Mg Mg Mg Zn Mg Zn Mg Mg Mg, ×2, 11.20, +8.3
Mg Mg Mg Zn Mg Zn Mg Mg Mg Zn Mg Mg Zn Zn Zn Zn Mg Zn, ×2, 11.20, +8.1
Zn Mg Mg Zn Mg Zn Zn Mg Mg Zn Mg Mg Zn Zn Zn Mg Mg Mg, ×2, 11.20, +4.3
Zn Mg Mg Zn Zn Zn Mg Mg Mg Zn Mg Mg Zn Zn Zn Mg Mg Mg, Cm, ×1, 11.19, 0.0
Mg Mg Mg Zn Zn Zn Mg Mg Zn Zn Mg Mg Zn Zn Zn Mg Mg Mg, ×2, 11.18, +3.5
Mg Zn Mg Zn Mg Zn Mg Mg Zn Zn Mg Mg Zn Zn Zn Mg Mg Mg, ×2, 11.20, +8.4
Zn Zn Mg Zn Mg Zn Mg Mg Mg Zn Mg Mg Zn Zn Zn Mg Mg Mg, ×2, 11.20, +4.6
Mg Mg Mg Zn Zn Zn Zn Mg Mg Mg Mg Mg Zn Zn Zn Mg Mg Zn, ×2, 11.20, +7.9
Zn Mg Mg Zn Zn Zn Mg Mg Mg Mg Mg Mg Zn Zn Zn Zn Mg Mg, ×2, 11.19, +3.8
Zn Mg Mg Zn Zn Zn Zn Mg Mg Mg Mg Zn Zn Mg Zn Mg Mg Mg, ×2, 11.21, +8.6
Mg Mg Mg Zn Zn Zn Mg Zn Mg Zn Mg Mg Zn Mg Zn Zn Mg Mg, ×2, 11.21, +8.5
Zn Mg Mg Zn Mg Zn Mg Mg Zn Mg Mg Mg Zn Zn Zn Mg Mg Zn, ×2, 11.19, +7.6
Mg Zn Mg Zn Mg Zn Zn Mg Mg Zn Mg Mg Zn Zn Zn Mg Mg Mg, ×2, 11.21, +8.5
Mg Zn Mg Zn Zn Zn Mg Mg Mg Zn Mg Mg Zn Zn Zn Mg Mg Mg, ×2, 11.20, +4.1
Zn Mg Zn Zn Zn Zn Mg Mg Zn Mg Mg Mg Zn Mg Zn Mg Mg Mg, ×2, 11.20, +8.4
Zn Mg Mg Zn Mg Zn Mg Mg Zn Mg Mg Mg Zn Zn Zn Zn Mg Mg, ×2, 11.20, +8.1
Mg Mg Mg Zn Zn Zn Mg Zn Mg Zn Mg Mg Zn Mg Zn Mg Mg Zn, ×2, 11.20, +8.4
Mg Zn Mg Zn Zn Zn Mg Mg Mg Mg Mg Mg Zn Zn Zn Mg Zn Mg, ×2, 11.21, +8.6
Mg Mg Mg Zn Zn Zn Mg Mg Zn Mg Mg Mg Zn Zn Zn Mg Mg Zn, Cm, ×1, 11.19, +7.1
Mg Mg Mg Zn Zn Zn Zn Mg Mg Mg Mg Mg Zn Zn Zn Zn Mg Mg, Cm, ×1, 11.21, +8.2
Mg Mg Mg Zn Zn Zn Zn Mg Mg Mg Mg Mg Zn Zn Zn Mg Zn Mg, ×2, 11.20, +8.4
Mg Mg Mg Zn Zn Zn Mg Mg Mg Zn Mg Zn Zn Mg Zn Zn Mg Mg, ×2, 11.21, +8.6
Zn Mg Mg Zn Zn Zn Zn Zn Mg Mg Mg Mg Zn Mg Zn Mg Mg Mg, ×2, 11.21, +8.6
Mg Mg Zn Zn Zn Zn Mg Mg Mg Mg Mg Mg Zn Zn Zn Mg Zn Mg, ×2, 11.21, +8.6
Mg Mg Mg Zn Zn Zn Zn Mg Mg Zn Mg Mg Zn Mg Zn Zn Mg Mg, ×2, 11.21, +8.2
Zn Mg Mg Zn Zn Zn Mg Mg Mg Zn Mg Mg Zn Mg Zn Mg Mg Zn, ×2, 11.20, +4.2
Zn Mg Mg Zn Mg Zn Mg Zn Mg Mg Mg Mg Zn Zn Zn Zn Mg Mg, ×2, 11.21, +8.5
Zn Mg Mg Zn Zn Zn Mg Mg Mg Mg Mg Mg Zn Mg Zn Mg Zn Zn, ×2, 11.20, +8.3
Zn Mg Mg Zn Mg Zn Mg Mg Mg Mg Zn Mg Zn Zn Zn Zn Mg Mg, ×2, 11.21, +8.5
Mg Mg Zn Zn Zn Zn Mg Mg Mg Zn Mg Mg Zn Zn Zn Mg Mg Mg, ×2, 11.20, +4.2
Zn Mg Mg Zn Zn Zn Mg Mg Mg Mg Mg Mg Zn Mg Zn Zn Mg Zn, ×2, 11.20, +8.1
Zn Mg Mg Zn Mg Zn Mg Zn Mg Zn Mg Mg Zn Zn Zn Mg Mg Mg, ×2, 11.20, +4.7
Mg Mg Mg Zn Zn Zn Mg Mg Mg Mg Mg Zn Zn Zn Zn Zn Mg Mg, ×2, 11.20, +8.5
Zn Mg Mg Zn Mg Zn Mg Mg Mg Mg Mg Zn Zn Zn Zn Mg Mg Zn, ×2, 11.20, +8.4
Mg Mg Mg Zn Mg Zn Mg Mg Zn Zn Zn Mg Zn Zn Zn Mg Mg Mg, ×2, 11.20, +8.3
Zn Mg Mg Zn Mg Zn Mg Mg Mg Zn Zn Mg Zn Zn Zn Mg Mg Mg, ×2, 11.21, +4.6
Zn Mg Zn Zn Mg Zn Mg Mg Mg Mg Mg Mg Zn Zn Zn Mg Mg Zn, ×2, 11.20, +8.3
Mg Mg Mg Zn Zn Zn Zn Mg Mg Mg Zn Mg Zn Zn Zn Mg Mg Mg, ×2, 11.21, +8.4
Zn Mg Mg Zn Mg Zn Mg Mg Zn Mg Zn Mg Zn Zn Zn Mg Mg Mg, ×2, 11.20, +8.4
Mg Mg Zn Zn Mg Zn Mg Mg Mg Zn Mg Mg Zn Zn Zn Mg Mg Zn, ×2, 11.20, +8.3
Zn Mg Mg Zn Mg Zn Mg Zn Zn Mg Mg Mg Zn Zn Zn Mg Mg Mg, ×2, 11.20, +8.3
Mg Mg Mg Zn Zn Zn Zn Mg Zn Zn Mg Mg Zn Mg Zn Mg Mg Mg, ×2, 11.20, +8.1
Zn Mg Mg Zn Zn Zn Zn Mg Mg Zn Mg Mg Zn Mg Zn Mg Mg Mg, ×2, 11.20, +4.3
Mg Zn Mg Zn Zn Zn Mg Zn Mg Mg Mg Mg Zn Zn Zn Mg Mg Mg, ×2, 11.21, +8.6
Zn Mg Zn Zn Zn Zn Mg Mg Mg Mg Mg Mg Zn Zn Zn Mg Mg Mg, ×2, 11.19, +4.2
Mg Mg Zn Zn Zn Zn Mg Mg Zn Mg Mg Mg Zn Zn Zn Mg Mg Mg, ×2, 11.20, +8.0
Mg Zn Mg Zn Zn Zn Mg Mg Zn Zn Mg Mg Zn Mg Zn Mg Mg Mg, ×2, 11.20, +8.4
Mg Mg Mg Zn Zn Zn Mg Mg Zn Mg Mg Zn Zn Zn Zn Mg Mg Mg, ×2, 11.20, +8.0
Mg Mg Mg Zn Mg Zn Mg Zn Mg Zn Mg Mg Zn Zn Zn Zn Mg Mg, ×2, 11.21, +8.5
Mg Zn Mg Zn Zn Zn Mg Mg Mg Mg Zn Mg Zn Zn Zn Mg Mg Mg, Cm, ×1, 11.21, +8.6
Zn Mg Mg Zn Zn Zn Zn Mg Mg Mg Mg Mg Zn Zn Zn Mg Mg Mg, ×2, 11.20, +3.8
Zn Mg Mg Zn Zn Zn Mg Mg Mg Mg Mg Zn Zn Mg Zn Zn Mg Mg, ×2, 11.21, +8.6
Mg Mg Mg Zn Zn Zn Mg Mg Mg Mg Mg Mg Zn Zn Zn Zn Mg Zn, ×2, 11.20, +7.8
Mg Mg Mg Zn Zn Zn Zn Zn Mg Zn Mg Mg Zn Mg Zn Mg Mg Mg, ×2, 11.21, +8.6
Zn Mg Mg Zn Mg Zn Mg Mg Mg Zn Mg Mg Zn Zn Zn Mg Zn Mg, ×2, 11.21, +4.7
Mg Mg Mg Zn Zn Zn Zn Mg Mg Zn Zn Mg Zn Mg Zn Mg Mg Mg, ×2, 11.21, +8.5
Mg Zn Mg Zn Mg Zn Mg Mg Mg Zn Mg Mg Zn Zn Zn Mg Mg Zn, ×2, 11.20, +8.4
Mg Mg Mg Zn Mg Zn Mg Mg Zn Zn Mg Mg Zn Zn Zn Zn Mg Mg, ×2, 11.20, +8.1
Zn Mg Mg Zn Zn Zn Mg Zn Mg Mg Mg Mg Zn Mg Zn Mg Mg Zn, ×2, 11.20, +8.4
Zn Zn Mg Zn Mg Zn Zn Mg Mg Mg Mg Mg Zn Zn Zn Mg Mg Mg, ×2, 11.21, +8.5
Mg Mg Zn Zn Zn Zn Mg Zn Mg Mg Mg Mg Zn Zn Zn Mg Mg Mg, ×2, 11.21, +8.6
Mg Zn Mg Zn Zn Zn Mg Mg Zn Mg Mg Mg Zn Zn Zn Mg Mg Mg, ×2, 11.20, +8.0
Mg Mg Mg Zn Zn Zn Mg Mg Mg Mg Zn Zn Zn Zn Zn Mg Mg Mg, ×2, 11.21, +8.7
Zn Mg Zn Zn Zn Zn Mg Mg Mg Zn Mg Mg Zn Mg Zn Mg Mg Mg, ×2, 11.20, +4.8
Mg Mg Mg Zn Mg Zn Zn Mg Mg Zn Mg Mg Zn Zn Zn Zn Mg Mg, ×2, 11.21, +8.2
Zn Mg Mg Zn Zn Zn Mg Zn Mg Mg Mg Mg Zn Mg Zn Zn Mg Mg, ×2, 11.21, +8.5
Mg Mg Mg Zn Mg Zn Mg Mg Zn Zn Mg Mg Zn Zn Zn Mg Mg Zn, ×2, 11.19, +7.6
Zn Mg Mg Zn Mg Zn Mg Mg Mg Mg Mg Mg Zn Zn Zn Mg Zn Zn, ×2, 11.20, +8.3
Mg Mg Mg Zn Zn Zn Mg Mg Mg Mg Mg Mg Zn Zn Zn Zn Zn Mg, ×2, 11.20, +8.5
Zn Zn Mg Zn Mg Zn Mg Mg Zn Mg Mg Mg Zn Zn Zn Mg Mg Mg, ×2, 11.20, +8.3
Zn Mg Mg Zn Mg Zn Zn Mg Zn Mg Mg Mg Zn Zn Zn Mg Mg Mg, ×2, 11.20, +8.1
Zn Mg Mg Zn Zn Zn Mg Mg Zn Mg Mg Mg Zn Zn Zn Mg Mg Mg, ×2, 11.19, +3.5
Mg Zn Mg Zn Mg Zn Mg Mg Mg Zn Mg Mg Zn Zn Zn Zn Mg Mg, ×2, 11.21, +8.5
Mg Mg Mg Zn Zn Zn Mg Mg Zn Zn Zn Mg Zn Mg Zn Mg Mg Mg, ×2, 11.20, +8.3
Zn Mg Zn Zn Zn Zn Mg Mg Mg Mg Mg Mg Zn Mg Zn Mg Mg Zn, ×2, 11.20, +8.4
Mg Mg Mg Zn Mg Zn Mg Mg Mg Zn Zn Mg Zn Zn Zn Mg Mg Zn, ×2, 11.20, +8.3
Mg Mg Mg Zn Zn Zn Mg Mg Mg Zn Mg Mg Zn Mg Zn Zn Zn Mg, ×2, 11.21, +8.6
Zn Mg Zn Zn Mg Zn Mg Mg Zn Mg Mg Mg Zn Zn Zn Mg Mg Mg, ×2, 11.20, +8.3
Zn Mg Mg Zn Zn Zn Mg Mg Zn Mg Mg Mg Zn Mg Zn Zn Mg Mg, ×2, 11.20, +8.1
Mg Mg Mg Zn Zn Zn Zn Mg Mg Mg Mg Zn Zn Zn Zn Mg Mg Mg, ×2, 11.21, +8.6
Zn Mg Mg Zn Zn Zn Mg Mg Zn Mg Mg Mg Zn Mg Zn Mg Zn Mg, ×2, 11.20, +8.4
Zn Mg Mg Zn Mg Zn Zn Mg Mg Mg Zn Mg Zn Zn Zn Mg Mg Mg, ×2, 11.21, +8.5
Mg Mg Mg Zn Zn Zn Mg Mg Zn Mg Zn Mg Zn Zn Zn Mg Mg Mg, ×2, 11.20, +8.0
Mg Mg Mg Zn Zn Zn Mg Zn Zn Mg Mg Mg Zn Zn Zn Mg Mg Mg, ×2, 11.20, +7.9
Zn Mg Mg Zn Zn Zn Mg Zn Mg Mg Mg Mg Zn Zn Zn Mg Mg Mg, ×2, 11.20, +4.1
Zn Mg Mg Zn Zn Zn Mg Mg Zn Zn Mg Mg Zn Mg Zn Mg Mg Mg, ×2, 11.19, +4.2

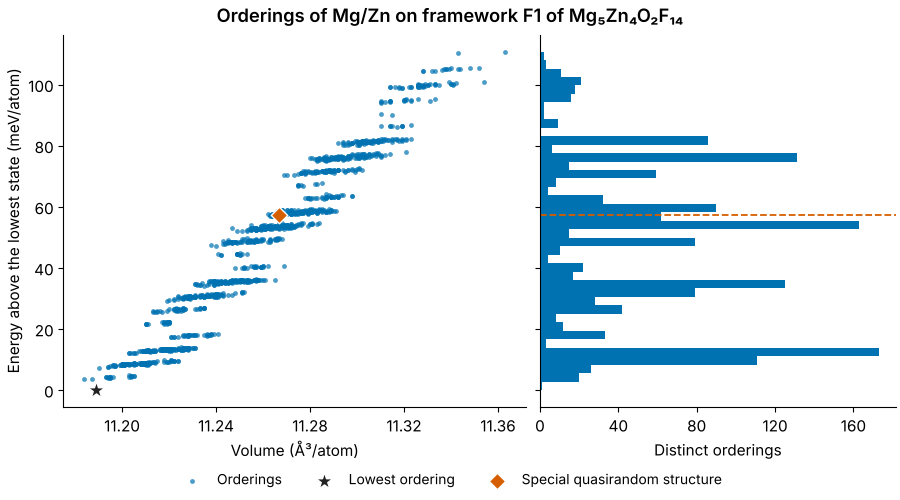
A sample of 1,548 orderings of Mg/Zn in the 50-atom cell of framework F1, weighted towards low energies, lies from 0.0 to +110.8 meV/atom once relaxed. The special quasirandom structure lies at +57.3.
